# Raman spectra of a single crystal: K4TlSb6AuO18, polymorph F1

The nominal charges in K4TlSb6AuO18 are K +1, Tl +1, Sb +5, Au +1 and O -2.

## Ordering F1-14 (P1)

It stands for 64% of the polymorph at 300 K. Its modes are its own, so what follows isn't averaged with other orderings.

The modes are from r²SCAN+rVV10, and the response to a field from r²SCAN, in our DFT code.

A single crystal shows a mode's Raman tensor entry by entry. With the laser polarised along i and the analyser along j, a line's area goes as the square of the entry ij, summed over a degenerate mode's partners, times (ν₀ − ν)⁴ (n + 1)/ν, as in a powder. The tensors are those calculated for the Raman spectrum, in the Cartesian axes of the relaxed cell, and are printed in its log.

The largest area is that of the mode at 645 cm⁻¹ (A) in the geometry yy, where the squared entry is 11.5714 Å⁴/amu. With that as 100, at 532 nm and 300 K, the areas are:

| cm⁻¹ | Symmetry | xx | yy | zz | yz | xz | xy |
| --- | --- | --- | --- | --- | --- | --- | --- |
| 36.6 | A | 40.5 | 4.8 | 0.1 | 27.4 | 1.2 | 21.8 |
| 38.5 | A | 23.1 | 0.9 | 0.5 | 0.4 | 2.9 | 2.0 |
| 41.8 | A | 28.7 | 0.0 | 1.3 | 5.5 | 0.4 | 0.8 |
| 45.2 | A | 26.0 | 0.1 | 1.6 | 3.3 | 7.4 | 4.0 |
| 52.6 | A | 67.2 | 0.0 | 9.4 | 1.5 | 2.2 | 0.1 |
| 56.2 | A | 0.0 | 2.8 | 17.8 | 0.6 | 1.1 | 3.2 |
| 62.9 | A | 0.5 | 2.0 | 0.3 | 0.6 | 0.0 | 2.7 |
| 65.5 | A | 0.3 | 3.1 | 0.3 | 0.1 | 1.1 | 5.3 |
| 67.7 | A | 75.8 | 14.5 | 1.1 | 0.1 | 0.1 | 3.8 |
| 71.3 | A | 53.8 | 0.2 | 0.9 | 0.0 | 0.0 | 3.1 |
| 73.7 | A | 0.7 | 3.4 | 0.2 | 3.9 | 0.0 | 0.4 |
| 78.7 | A | 14.9 | 4.7 | 3.3 | 3.4 | 0.5 | 0.0 |
| 81.3 | A | 17.0 | 30.8 | 1.8 | 0.0 | 0.0 | 0.0 |
| 83.1 | A | 0.5 | 0.0 | 1.3 | 0.0 | 0.5 | 0.7 |
| 86.4 | A | 0.1 | 6.4 | 0.5 | 0.1 | 1.6 | 1.7 |
| 89.6 | A | 9.2 | 18.0 | 5.9 | 0.7 | 0.0 | 2.0 |
| 92.0 | A | 1.3 | 1.5 | 0.7 | 1.1 | 0.6 | 0.0 |
| 94.8 | A | 0.0 | 0.1 | 0.2 | 0.1 | 0.3 | 0.2 |
| 98.1 | A | 0.9 | 0.6 | 2.8 | 0.0 | 0.7 | 0.2 |
| 103.3 | A | 0.1 | 2.0 | 2.5 | 0.5 | 0.2 | 0.3 |
| 107.9 | A | 18.7 | 0.2 | 4.1 | 0.2 | 0.0 | 0.2 |
| 110.0 | A | 0.0 | 0.1 | 3.8 | 2.1 | 0.1 | 0.0 |
| 110.2 | A | 0.3 | 0.0 | 0.0 | 0.6 | 0.8 | 0.1 |
| 111.2 | A | 0.6 | 1.4 | 0.2 | 0.0 | 0.0 | 0.0 |
| 112.3 | A | 2.8 | 0.0 | 0.1 | 0.0 | 0.0 | 0.3 |
| 113.7 | A | 0.7 | 0.3 | 0.4 | 0.1 | 0.2 | 0.0 |
| 114.7 | A | 0.1 | 0.0 | 2.3 | 0.1 | 0.1 | 0.1 |
| 115.5 | A | 0.0 | 0.0 | 10.2 | 0.6 | 0.1 | 0.1 |
| 123.6 | A | 1.3 | 0.0 | 36.6 | 0.7 | 0.5 | 0.1 |
| 124.5 | A | 0.3 | 0.0 | 0.4 | 0.4 | 0.0 | 0.0 |
| 126.6 | A | 0.8 | 0.7 | 0.0 | 0.1 | 0.0 | 0.0 |
| 128.3 | A | 0.7 | 0.2 | 1.1 | 0.4 | 0.2 | 0.1 |
| 129.3 | A | 1.7 | 0.0 | 1.4 | 0.6 | 0.0 | 0.0 |
| 131.3 | A | 0.7 | 0.4 | 5.0 | 0.0 | 0.0 | 0.0 |
| 132.8 | A | 0.0 | 0.4 | 0.0 | 0.0 | 0.1 | 0.0 |
| 134.4 | A | 0.0 | 0.0 | 1.6 | 0.1 | 0.0 | 0.0 |
| 138.7 | A | 0.2 | 0.4 | 11.3 | 0.2 | 0.0 | 0.0 |
| 142.6 | A | 3.0 | 3.0 | 21.0 | 0.0 | 0.0 | 0.1 |
| 150.4 | A | 0.2 | 1.4 | 0.1 | 1.3 | 0.8 | 1.7 |
| 153.5 | A | 0.0 | 0.2 | 0.2 | 0.2 | 0.2 | 2.2 |
| 155.5 | A | 0.3 | 0.7 | 1.0 | 0.0 | 0.0 | 0.0 |
| 159.0 | A | 0.0 | 0.1 | 0.1 | 0.0 | 0.1 | 0.0 |
| 160.4 | A | 1.5 | 1.1 | 0.1 | 0.0 | 0.0 | 0.0 |
| 160.9 | A | 0.3 | 0.3 | 0.4 | 0.0 | 0.8 | 0.2 |
| 162.8 | A | 0.1 | 1.2 | 3.4 | 0.0 | 0.2 | 0.6 |
| 164.4 | A | 0.0 | 1.2 | 0.3 | 0.2 | 0.1 | 0.2 |
| 165.1 | A | 0.4 | 0.4 | 0.1 | 0.0 | 0.4 | 1.9 |
| 167.0 | A | 1.0 | 0.6 | 0.8 | 0.0 | 0.0 | 0.1 |
| 169.1 | A | 0.1 | 0.2 | 0.0 | 0.0 | 0.1 | 0.4 |
| 170.1 | A | 0.9 | 0.0 | 0.0 | 0.2 | 0.4 | 0.1 |
| 172.6 | A | 0.0 | 0.6 | 0.3 | 1.0 | 0.6 | 0.1 |
| 178.6 | A | 0.7 | 2.9 | 0.3 | 0.0 | 0.4 | 0.1 |
| 188.4 | A | 0.0 | 0.7 | 0.0 | 2.1 | 0.0 | 0.0 |
| 192.5 | A | 4.6 | 0.3 | 2.0 | 1.0 | 0.5 | 0.6 |
| 194.6 | A | 0.0 | 2.5 | 0.8 | 1.2 | 0.1 | 0.0 |
| 196.3 | A | 0.2 | 0.2 | 0.3 | 1.8 | 0.0 | 0.6 |
| 198.9 | A | 0.0 | 0.1 | 0.2 | 0.1 | 4.1 | 0.0 |
| 200.0 | A | 0.6 | 0.5 | 0.2 | 0.4 | 0.1 | 1.2 |
| 201.7 | A | 1.1 | 2.7 | 1.0 | 1.2 | 0.0 | 0.0 |
| 203.6 | A | 2.1 | 3.6 | 0.0 | 7.4 | 1.1 | 0.1 |
| 204.2 | A | 1.4 | 0.0 | 0.2 | 0.5 | 0.0 | 0.2 |
| 207.7 | A | 2.0 | 5.2 | 1.3 | 0.1 | 7.4 | 0.2 |
| 209.4 | A | 3.3 | 2.3 | 2.4 | 0.0 | 2.9 | 2.9 |
| 211.2 | A | 5.4 | 2.1 | 0.9 | 1.7 | 0.6 | 0.0 |
| 214.6 | A | 3.4 | 0.4 | 0.4 | 6.0 | 1.3 | 0.7 |
| 215.3 | A | 0.1 | 0.0 | 1.0 | 0.9 | 0.1 | 0.1 |
| 220.9 | A | 0.0 | 0.2 | 1.4 | 0.2 | 11.0 | 4.0 |
| 224.9 | A | 0.3 | 1.5 | 0.1 | 2.0 | 0.7 | 0.7 |
| 226.0 | A | 0.4 | 0.1 | 1.9 | 0.0 | 0.3 | 0.6 |
| 231.6 | A | 1.0 | 4.2 | 0.1 | 3.0 | 0.8 | 0.0 |
| 233.4 | A | 4.7 | 0.1 | 0.8 | 2.9 | 1.6 | 0.2 |
| 239.8 | A | 16.1 | 9.2 | 1.8 | 1.3 | 0.1 | 1.5 |
| 242.7 | A | 15.6 | 4.6 | 8.5 | 0.5 | 0.1 | 0.3 |
| 244.2 | A | 27.4 | 11.3 | 1.8 | 0.1 | 2.2 | 0.1 |
| 247.5 | A | 3.8 | 0.0 | 3.8 | 0.4 | 0.0 | 0.1 |
| 252.0 | A | 28.3 | 10.1 | 0.1 | 0.1 | 0.1 | 0.1 |
| 257.2 | A | 14.9 | 10.3 | 5.4 | 0.6 | 0.1 | 0.3 |
| 259.2 | A | 0.0 | 0.0 | 1.1 | 0.0 | 0.0 | 0.7 |
| 263.4 | A | 1.3 | 6.1 | 3.5 | 0.3 | 0.0 | 0.5 |
| 266.0 | A | 11.7 | 8.1 | 19.5 | 0.0 | 0.0 | 0.0 |
| 271.0 | A | 0.2 | 0.0 | 0.2 | 0.1 | 0.0 | 0.1 |
| 272.9 | A | 0.5 | 1.3 | 1.0 | 0.1 | 0.0 | 0.3 |
| 274.4 | A | 0.4 | 0.0 | 0.0 | 0.1 | 0.3 | 0.0 |
| 282.7 | A | 1.3 | 1.6 | 0.0 | 0.0 | 0.0 | 0.0 |
| 286.2 | A | 3.3 | 2.7 | 0.1 | 0.0 | 0.1 | 0.0 |
| 295.6 | A | 0.1 | 0.0 | 0.3 | 0.4 | 0.4 | 3.4 |
| 297.9 | A | 0.0 | 0.2 | 0.1 | 0.1 | 1.6 | 0.2 |
| 299.1 | A | 0.1 | 0.7 | 0.0 | 0.0 | 0.5 | 0.2 |
| 299.8 | A | 1.0 | 0.0 | 0.6 | 2.2 | 0.6 | 0.6 |
| 304.7 | A | 0.0 | 0.2 | 0.0 | 0.0 | 0.6 | 0.1 |
| 306.1 | A | 0.0 | 0.0 | 0.9 | 0.1 | 0.5 | 0.0 |
| 307.4 | A | 2.2 | 0.8 | 0.0 | 0.1 | 0.3 | 0.2 |
| 308.7 | A | 0.0 | 0.7 | 0.0 | 0.1 | 0.0 | 1.5 |
| 309.1 | A | 1.2 | 2.0 | 0.6 | 0.0 | 0.2 | 0.3 |
| 309.8 | A | 0.0 | 0.0 | 0.0 | 0.2 | 0.2 | 0.1 |
| 313.3 | A | 0.0 | 0.1 | 0.3 | 0.3 | 0.9 | 0.0 |
| 314.0 | A | 2.3 | 1.1 | 2.1 | 0.0 | 0.1 | 0.9 |
| 316.1 | A | 2.5 | 2.2 | 0.0 | 0.3 | 0.0 | 0.2 |
| 318.4 | A | 1.8 | 2.1 | 1.9 | 0.0 | 0.4 | 0.0 |
| 320.8 | A | 0.9 | 0.6 | 0.4 | 1.0 | 0.1 | 0.0 |
| 323.9 | A | 0.0 | 0.6 | 1.2 | 0.1 | 0.5 | 0.4 |
| 367.0 | A | 2.2 | 0.0 | 0.5 | 0.1 | 0.9 | 0.0 |
| 372.1 | A | 1.4 | 0.0 | 0.3 | 0.0 | 0.4 | 0.2 |
| 376.4 | A | 1.4 | 0.3 | 0.6 | 0.0 | 0.0 | 0.0 |
| 383.4 | A | 1.8 | 2.0 | 2.2 | 0.1 | 0.0 | 0.0 |
| 463.3 | A | 1.6 | 0.1 | 0.3 | 0.1 | 0.3 | 0.0 |
| 465.0 | A | 0.5 | 0.3 | 0.4 | 0.1 | 0.0 | 0.1 |
| 469.0 | A | 0.0 | 0.2 | 0.2 | 0.0 | 0.2 | 0.1 |
| 471.3 | A | 0.0 | 0.1 | 0.0 | 0.0 | 0.2 | 0.0 |
| 480.1 | A | 0.9 | 0.3 | 0.1 | 0.4 | 0.0 | 1.0 |
| 482.7 | A | 0.6 | 1.1 | 0.0 | 0.1 | 0.1 | 0.1 |
| 487.4 | A | 0.1 | 0.0 | 0.3 | 1.3 | 0.1 | 0.1 |
| 489.5 | A | 2.9 | 0.2 | 0.3 | 0.1 | 1.0 | 0.1 |
| 503.1 | A | 0.2 | 0.0 | 0.2 | 0.5 | 0.0 | 0.2 |
| 504.2 | A | 0.4 | 0.2 | 0.1 | 1.3 | 0.5 | 0.0 |
| 506.4 | A | 0.2 | 0.9 | 0.8 | 0.7 | 0.9 | 0.2 |
| 508.6 | A | 1.1 | 0.1 | 3.4 | 0.1 | 0.3 | 0.5 |
| 520.1 | A | 0.8 | 0.9 | 0.3 | 0.0 | 3.1 | 1.4 |
| 522.9 | A | 0.3 | 0.2 | 0.0 | 0.0 | 2.0 | 0.0 |
| 524.2 | A | 0.3 | 1.1 | 0.0 | 0.0 | 0.1 | 0.0 |
| 525.3 | A | 1.9 | 2.9 | 2.8 | 0.6 | 0.5 | 0.1 |
| 529.5 | A | 0.4 | 0.2 | 0.2 | 0.0 | 0.0 | 2.1 |
| 533.2 | A | 0.0 | 1.0 | 0.0 | 0.2 | 0.5 | 0.0 |
| 535.4 | A | 0.7 | 0.7 | 0.0 | 2.9 | 1.6 | 0.0 |
| 536.3 | A | 0.7 | 3.0 | 0.0 | 2.7 | 3.1 | 0.2 |
| 538.9 | A | 0.4 | 0.3 | 0.1 | 0.0 | 0.1 | 0.0 |
| 539.3 | A | 3.4 | 0.1 | 0.1 | 0.0 | 0.0 | 0.1 |
| 542.2 | A | 3.1 | 11.0 | 7.4 | 0.2 | 0.1 | 0.7 |
| 543.6 | A | 0.0 | 1.0 | 0.1 | 0.1 | 0.0 | 0.0 |
| 544.9 | A | 0.4 | 0.5 | 0.2 | 0.5 | 0.6 | 0.1 |
| 546.0 | A | 4.2 | 3.8 | 7.9 | 0.1 | 0.7 | 0.0 |
| 550.1 | A | 0.1 | 2.2 | 0.3 | 0.1 | 0.0 | 0.1 |
| 550.8 | A | 20.2 | 10.3 | 22.3 | 0.0 | 0.7 | 0.2 |
| 552.6 | A | 1.1 | 1.8 | 2.0 | 0.1 | 0.1 | 0.1 |
| 556.0 | A | 9.2 | 0.4 | 5.4 | 0.0 | 0.9 | 0.0 |
| 560.4 | A | 0.1 | 1.2 | 0.8 | 0.0 | 0.3 | 0.0 |
| 563.4 | A | 2.8 | 1.7 | 6.3 | 0.4 | 0.0 | 0.0 |
| 565.4 | A | 0.1 | 0.1 | 0.2 | 0.2 | 0.8 | 0.1 |
| 569.6 | A | 0.0 | 0.1 | 0.2 | 0.2 | 0.2 | 0.0 |
| 571.8 | A | 0.1 | 0.8 | 2.7 | 0.0 | 0.2 | 0.1 |
| 572.2 | A | 0.0 | 2.4 | 0.9 | 0.3 | 0.0 | 0.0 |
| 577.1 | A | 2.6 | 2.5 | 4.9 | 0.2 | 0.6 | 0.2 |
| 578.9 | A | 4.1 | 7.0 | 5.1 | 0.6 | 0.1 | 0.0 |
| 582.1 | A | 14.1 | 22.5 | 16.8 | 0.2 | 0.2 | 0.3 |
| 584.0 | A | 0.0 | 0.1 | 0.7 | 0.1 | 0.2 | 0.1 |
| 592.3 | A | 1.5 | 1.6 | 0.0 | 0.2 | 0.1 | 0.0 |
| 602.2 | A | 1.1 | 1.3 | 0.4 | 0.0 | 0.0 | 0.1 |
| 607.6 | A | 2.6 | 3.6 | 1.8 | 0.2 | 0.1 | 0.1 |
| 638.2 | A | 0.5 | 1.1 | 2.0 | 3.2 | 0.7 | 0.0 |
| 641.4 | A | 23.4 | 22.6 | 5.9 | 1.1 | 2.9 | 0.8 |
| 644.6 | A | 2.6 | 2.4 | 5.7 | 0.0 | 5.4 | 0.2 |
| 645.4 | A | 71.0 | 100.0 | 52.6 | 0.5 | 0.1 | 1.0 |
| 646.7 | A | 4.2 | 5.9 | 3.7 | 0.0 | 0.7 | 0.1 |
| 648.3 | A | 62.4 | 62.6 | 50.6 | 0.6 | 0.1 | 0.7 |
| 649.4 | A | 4.7 | 13.7 | 0.6 | 0.1 | 0.0 | 0.5 |
| 651.2 | A | 13.3 | 1.4 | 2.5 | 0.0 | 0.0 | 0.0 |
| 652.4 | A | 4.0 | 3.0 | 8.5 | 0.3 | 0.3 | 0.1 |
| 653.4 | A | 3.6 | 7.0 | 2.3 | 2.5 | 0.3 | 1.3 |
| 656.4 | A | 0.3 | 3.6 | 1.1 | 0.5 | 4.0 | 0.2 |
| 658.1 | A | 51.2 | 7.3 | 30.6 | 2.9 | 3.5 | 0.2 |
| 659.0 | A | 2.9 | 0.6 | 1.0 | 0.6 | 9.8 | 1.0 |
| 660.1 | A | 12.1 | 6.5 | 22.5 | 0.0 | 0.1 | 1.0 |
| 661.0 | A | 42.2 | 47.4 | 27.0 | 0.5 | 0.8 | 0.3 |
| 662.3 | A | 4.5 | 3.5 | 1.1 | 0.0 | 0.2 | 0.1 |
| 664.0 | A | 31.9 | 12.0 | 24.0 | 1.6 | 1.8 | 1.6 |
| 664.9 | A | 13.5 | 18.0 | 12.7 | 0.6 | 0.5 | 0.1 |
| 665.5 | A | 0.0 | 0.0 | 0.0 | 1.0 | 1.0 | 1.7 |
| 666.8 | A | 26.8 | 36.1 | 13.6 | 0.1 | 0.2 | 0.2 |
| 668.0 | A | 6.6 | 0.3 | 2.2 | 0.6 | 2.4 | 0.0 |
| 670.8 | A | 6.6 | 10.6 | 4.6 | 1.4 | 0.1 | 0.4 |
| 671.0 | A | 23.0 | 9.7 | 20.1 | 0.7 | 0.0 | 0.7 |
| 673.8 | A | 52.3 | 37.6 | 39.9 | 1.0 | 3.7 | 1.6 |
| 677.4 | A | 21.6 | 39.5 | 19.9 | 0.3 | 0.2 | 0.0 |
| 692.5 | A | 17.5 | 5.5 | 1.9 | 2.0 | 0.0 | 0.1 |
| 700.7 | A | 0.0 | 0.0 | 0.0 | 1.0 | 1.4 | 1.6 |
| 708.3 | A | 2.8 | 7.5 | 1.0 | 1.0 | 0.2 | 0.1 |
| 711.4 | A | 50.4 | 45.2 | 15.9 | 0.0 | 0.0 | 0.1 |

The polar modes' values are for transverse waves, and a geometry that makes a longitudinal or an oblique wave would shift them.

The Raman tensors are static ones, which hold for a laser well below the crystal's electronic transitions. On its k-mesh, r²SCAN+rVV10 gives a gap of 2.43 eV and a smallest direct gap of 2.48 eV. The r²SCAN run for the field gives a gap of 2.46 eV on its own mesh. The laser's 2.33 eV is 0.10 eV below the smallest calculated gap, where the approach to resonance can already strengthen some lines more than others.

These gaps are only a guide to where absorption starts, since semilocal functionals tend to make gaps too small, a k-mesh can miss the band edges, and excitons are left out. The modes' frequencies and symmetries don't depend on the laser, but the strengths are those of scattering far from resonance, and a spectrum measured with this laser may have different ones.

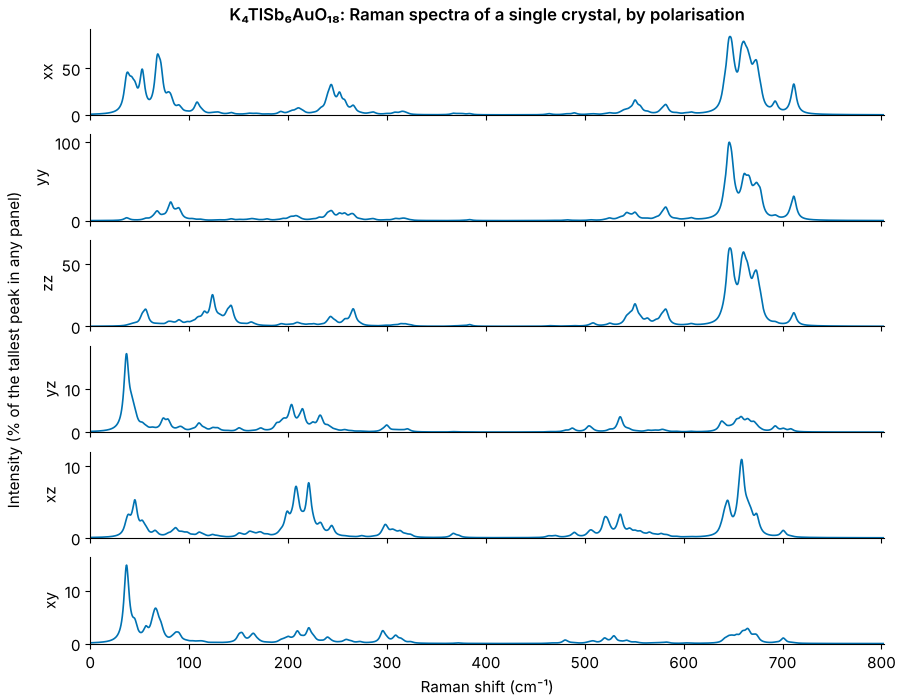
The Raman spectra of a single crystal of ordering F1-14 (P1) at 532 nm and 300 K, with resonance left out. Each panel's two letters are the Cartesian axes along which the incoming and the scattered light are polarised, and each has its own scale. Lines are drawn 6 cm⁻¹ wide.

## Ordering F1-3 (P1)

It stands for 26% of the polymorph at 300 K. Its modes are its own, so what follows isn't averaged with other orderings.

The modes are from r²SCAN+rVV10, and the response to a field from r²SCAN, in our DFT code.

A single crystal shows a mode's Raman tensor entry by entry. With the laser polarised along i and the analyser along j, a line's area goes as the square of the entry ij, summed over a degenerate mode's partners, times (ν₀ − ν)⁴ (n + 1)/ν, as in a powder. The tensors are those calculated for the Raman spectrum, in the Cartesian axes of the relaxed cell, and are printed in its log.

The largest area is that of the mode at 73 cm⁻¹ (A) in the geometry xx, where the squared entry is 0.4221 Å⁴/amu. With that as 100, at 532 nm and 300 K, the areas are:

| cm⁻¹ | Symmetry | xx | yy | zz | yz | xz | xy |
| --- | --- | --- | --- | --- | --- | --- | --- |
| 35.4 | A | 2.5 | 76.0 | 4.1 | 1.0 | 2.3 | 54.9 |
| 40.8 | A | 0.9 | 12.5 | 2.4 | 3.8 | 0.4 | 3.8 |
| 45.4 | A | 53.1 | 22.4 | 2.3 | 0.4 | 0.0 | 5.5 |
| 48.8 | A | 3.1 | 6.3 | 5.7 | 0.0 | 1.6 | 9.8 |
| 51.1 | A | 0.0 | 1.4 | 1.6 | 0.4 | 7.5 | 59.9 |
| 56.9 | A | 8.5 | 19.4 | 10.4 | 1.5 | 1.6 | 3.7 |
| 60.3 | A | 14.7 | 44.7 | 0.8 | 0.1 | 0.0 | 2.3 |
| 65.8 | A | 3.5 | 4.8 | 0.6 | 0.0 | 0.3 | 2.5 |
| 66.5 | A | 4.3 | 3.6 | 0.1 | 4.0 | 1.1 | 0.9 |
| 68.2 | A | 0.0 | 21.2 | 0.3 | 11.6 | 0.2 | 2.5 |
| 71.4 | A | 35.0 | 0.5 | 0.8 | 0.2 | 0.3 | 8.2 |
| 72.6 | A | 100.0 | 45.1 | 0.4 | 5.5 | 0.4 | 34.8 |
| 81.4 | A | 4.4 | 6.1 | 1.2 | 0.5 | 0.2 | 0.4 |
| 84.3 | A | 4.0 | 0.9 | 0.4 | 0.2 | 0.8 | 0.5 |
| 85.0 | A | 2.3 | 0.1 | 0.1 | 1.6 | 0.3 | 0.1 |
| 87.1 | A | 4.2 | 29.9 | 0.1 | 0.3 | 0.0 | 3.7 |
| 91.2 | A | 8.1 | 0.0 | 1.3 | 0.1 | 0.0 | 0.6 |
| 94.0 | A | 1.2 | 1.4 | 2.8 | 0.3 | 0.0 | 0.1 |
| 95.2 | A | 0.5 | 0.0 | 0.0 | 0.1 | 0.7 | 0.1 |
| 99.0 | A | 1.4 | 0.6 | 3.0 | 0.2 | 0.7 | 0.1 |
| 101.6 | A | 0.9 | 0.1 | 0.2 | 0.7 | 0.6 | 0.1 |
| 108.8 | A | 4.6 | 0.7 | 1.3 | 0.0 | 0.0 | 1.0 |
| 111.0 | A | 0.2 | 0.1 | 0.4 | 0.0 | 0.2 | 0.0 |
| 111.6 | A | 1.9 | 0.0 | 0.6 | 0.0 | 0.0 | 0.1 |
| 111.9 | A | 0.2 | 0.0 | 0.2 | 0.0 | 0.4 | 0.1 |
| 113.6 | A | 0.0 | 0.0 | 0.7 | 0.0 | 0.1 | 0.1 |
| 114.2 | A | 2.1 | 0.9 | 2.6 | 0.0 | 0.1 | 0.0 |
| 117.2 | A | 0.0 | 1.9 | 3.8 | 0.1 | 0.2 | 0.0 |
| 120.8 | A | 0.0 | 0.1 | 40.3 | 0.3 | 0.0 | 0.0 |
| 125.0 | A | 0.0 | 0.1 | 4.5 | 0.0 | 0.1 | 0.0 |
| 127.5 | A | 0.2 | 0.6 | 0.1 | 0.1 | 0.1 | 0.0 |
| 128.8 | A | 0.4 | 0.1 | 4.8 | 0.3 | 0.0 | 0.1 |
| 128.9 | A | 1.1 | 1.1 | 0.0 | 0.0 | 0.3 | 0.1 |
| 132.1 | A | 0.0 | 0.0 | 0.7 | 0.0 | 0.0 | 0.0 |
| 133.2 | A | 0.2 | 0.8 | 1.2 | 0.1 | 0.1 | 0.1 |
| 134.1 | A | 0.3 | 0.2 | 0.1 | 0.0 | 0.1 | 1.3 |
| 139.2 | A | 0.3 | 1.1 | 17.4 | 0.0 | 0.2 | 0.2 |
| 142.0 | A | 1.0 | 1.0 | 15.9 | 0.0 | 0.0 | 0.0 |
| 150.7 | A | 0.1 | 4.7 | 0.0 | 0.1 | 1.3 | 3.0 |
| 155.0 | A | 0.2 | 0.0 | 0.1 | 0.0 | 0.0 | 0.6 |
| 158.1 | A | 0.0 | 0.2 | 0.2 | 0.0 | 0.0 | 0.0 |
| 160.6 | A | 0.1 | 0.0 | 2.0 | 0.3 | 0.0 | 0.1 |
| 161.6 | A | 0.8 | 0.5 | 2.0 | 0.1 | 0.1 | 0.1 |
| 162.7 | A | 0.4 | 2.6 | 0.2 | 0.0 | 0.0 | 0.0 |
| 163.3 | A | 0.1 | 1.6 | 0.0 | 0.0 | 0.1 | 0.7 |
| 164.3 | A | 0.0 | 0.0 | 0.7 | 0.0 | 0.0 | 0.5 |
| 167.2 | A | 0.6 | 0.8 | 0.3 | 0.0 | 0.3 | 1.3 |
| 168.9 | A | 1.8 | 1.3 | 0.0 | 0.1 | 0.5 | 0.2 |
| 169.6 | A | 0.1 | 0.0 | 0.3 | 0.1 | 0.1 | 0.1 |
| 171.2 | A | 0.1 | 0.7 | 0.1 | 0.7 | 0.2 | 0.1 |
| 177.4 | A | 0.5 | 1.2 | 0.0 | 0.1 | 0.2 | 0.0 |
| 183.1 | A | 0.1 | 0.7 | 0.0 | 1.4 | 0.3 | 0.0 |
| 191.0 | A | 0.2 | 0.2 | 0.2 | 0.6 | 0.5 | 0.1 |
| 194.0 | A | 3.1 | 0.0 | 0.0 | 0.1 | 0.1 | 0.3 |
| 196.6 | A | 0.1 | 0.3 | 1.0 | 1.2 | 0.0 | 0.3 |
| 197.3 | A | 0.2 | 2.3 | 0.0 | 1.9 | 0.4 | 0.3 |
| 198.6 | A | 0.2 | 1.0 | 0.3 | 0.5 | 0.0 | 0.0 |
| 200.0 | A | 0.1 | 0.4 | 0.0 | 0.2 | 3.1 | 0.4 |
| 201.5 | A | 0.5 | 2.1 | 0.1 | 0.4 | 0.0 | 0.1 |
| 203.7 | A | 1.5 | 7.4 | 0.6 | 7.6 | 1.4 | 0.0 |
| 205.9 | A | 5.1 | 1.1 | 0.4 | 1.1 | 3.4 | 0.5 |
| 209.9 | A | 0.6 | 3.0 | 0.7 | 0.3 | 5.4 | 1.6 |
| 210.7 | A | 0.1 | 2.3 | 1.2 | 0.2 | 0.3 | 5.6 |
| 211.3 | A | 3.6 | 4.3 | 0.0 | 7.3 | 0.7 | 0.0 |
| 215.6 | A | 1.6 | 0.5 | 0.0 | 3.2 | 0.0 | 0.0 |
| 217.2 | A | 0.6 | 0.3 | 0.3 | 0.0 | 0.0 | 0.2 |
| 222.1 | A | 0.1 | 2.9 | 0.1 | 0.0 | 8.7 | 3.8 |
| 225.3 | A | 0.4 | 3.8 | 0.2 | 1.2 | 3.0 | 0.4 |
| 227.0 | A | 1.0 | 0.1 | 0.2 | 0.1 | 0.0 | 1.7 |
| 234.0 | A | 9.4 | 14.6 | 2.3 | 0.2 | 0.0 | 0.3 |
| 236.4 | A | 1.4 | 1.6 | 1.5 | 1.9 | 0.3 | 0.2 |
| 242.2 | A | 0.8 | 0.1 | 0.8 | 0.9 | 0.6 | 0.5 |
| 243.8 | A | 3.9 | 3.8 | 6.6 | 0.2 | 0.0 | 0.5 |
| 247.4 | A | 38.9 | 15.3 | 4.8 | 0.3 | 1.4 | 0.1 |
| 249.6 | A | 8.1 | 18.2 | 0.0 | 0.1 | 0.4 | 0.3 |
| 252.2 | A | 13.3 | 13.6 | 1.7 | 0.1 | 0.3 | 0.0 |
| 258.9 | A | 9.2 | 26.1 | 6.8 | 0.5 | 0.0 | 0.1 |
| 260.7 | A | 0.9 | 0.8 | 2.2 | 0.4 | 0.1 | 0.9 |
| 263.7 | A | 0.2 | 0.0 | 2.1 | 0.2 | 0.2 | 0.2 |
| 266.6 | A | 11.0 | 15.0 | 13.2 | 0.0 | 0.0 | 0.0 |
| 271.7 | A | 0.1 | 0.6 | 0.0 | 0.1 | 0.0 | 0.0 |
| 274.3 | A | 1.4 | 1.6 | 0.1 | 0.0 | 0.1 | 0.2 |
| 275.2 | A | 0.0 | 1.3 | 1.7 | 0.0 | 0.0 | 0.0 |
| 281.6 | A | 1.0 | 1.2 | 0.2 | 0.0 | 0.0 | 0.1 |
| 287.6 | A | 3.1 | 2.1 | 0.2 | 0.0 | 0.1 | 0.0 |
| 297.1 | A | 0.0 | 0.8 | 0.1 | 0.6 | 0.3 | 3.0 |
| 298.6 | A | 0.0 | 1.0 | 0.0 | 0.2 | 2.4 | 0.0 |
| 300.3 | A | 0.7 | 1.4 | 0.5 | 0.0 | 0.0 | 0.8 |
| 300.5 | A | 0.6 | 0.0 | 0.1 | 1.5 | 0.2 | 0.3 |
| 304.5 | A | 0.0 | 0.0 | 0.5 | 0.0 | 0.8 | 0.0 |
| 306.3 | A | 0.2 | 0.0 | 1.0 | 0.0 | 0.1 | 0.6 |
| 307.4 | A | 4.0 | 2.2 | 0.1 | 0.5 | 0.1 | 0.0 |
| 308.9 | A | 1.2 | 0.0 | 0.3 | 0.1 | 0.4 | 0.3 |
| 309.6 | A | 0.1 | 4.3 | 0.6 | 0.0 | 0.1 | 1.5 |
| 311.0 | A | 0.2 | 0.4 | 0.0 | 0.2 | 0.0 | 0.1 |
| 313.6 | A | 0.3 | 1.4 | 2.7 | 0.4 | 0.0 | 0.3 |
| 314.9 | A | 0.0 | 0.0 | 0.0 | 0.2 | 0.0 | 1.3 |
| 317.2 | A | 4.1 | 1.5 | 3.0 | 0.0 | 0.2 | 0.0 |
| 318.8 | A | 0.2 | 0.9 | 0.8 | 0.2 | 1.5 | 0.0 |
| 323.3 | A | 0.4 | 1.2 | 0.0 | 1.2 | 0.1 | 0.0 |
| 324.8 | A | 0.3 | 0.0 | 0.0 | 0.0 | 0.3 | 0.2 |
| 368.7 | A | 3.6 | 0.0 | 1.2 | 0.1 | 0.0 | 0.0 |
| 372.3 | A | 0.9 | 0.1 | 0.2 | 0.1 | 0.1 | 0.1 |
| 377.2 | A | 2.0 | 0.2 | 0.2 | 0.6 | 0.0 | 0.0 |
| 384.0 | A | 0.3 | 0.7 | 0.0 | 0.1 | 0.5 | 0.0 |
| 463.4 | A | 0.1 | 0.9 | 0.0 | 0.0 | 0.2 | 0.5 |
| 466.5 | A | 0.0 | 0.6 | 0.1 | 0.0 | 0.0 | 0.1 |
| 470.2 | A | 0.0 | 0.4 | 0.4 | 0.0 | 0.1 | 0.0 |
| 472.7 | A | 0.0 | 0.5 | 0.1 | 0.0 | 0.3 | 0.4 |
| 479.6 | A | 0.3 | 2.8 | 0.0 | 0.0 | 0.1 | 0.7 |
| 483.8 | A | 0.0 | 1.4 | 0.4 | 0.1 | 0.0 | 0.0 |
| 487.9 | A | 0.6 | 0.0 | 0.1 | 1.5 | 0.6 | 0.4 |
| 489.4 | A | 0.9 | 0.4 | 0.0 | 0.0 | 0.2 | 0.0 |
| 504.3 | A | 1.1 | 0.3 | 0.2 | 0.3 | 0.0 | 0.1 |
| 506.1 | A | 0.1 | 0.0 | 0.0 | 0.5 | 0.0 | 0.4 |
| 508.9 | A | 0.1 | 1.4 | 0.4 | 0.3 | 0.2 | 0.0 |
| 511.3 | A | 1.2 | 0.0 | 0.4 | 0.1 | 1.3 | 0.0 |
| 519.6 | A | 0.0 | 0.1 | 0.4 | 0.1 | 1.0 | 1.3 |
| 523.6 | A | 0.1 | 5.0 | 1.4 | 1.3 | 0.3 | 0.3 |
| 526.0 | A | 0.2 | 0.9 | 0.1 | 0.1 | 0.0 | 0.0 |
| 527.0 | A | 0.8 | 0.0 | 0.1 | 0.1 | 0.5 | 0.1 |
| 530.3 | A | 3.8 | 11.0 | 3.9 | 0.9 | 2.1 | 0.1 |
| 532.3 | A | 4.0 | 0.5 | 2.8 | 0.5 | 0.6 | 0.3 |
| 533.6 | A | 2.8 | 1.0 | 2.0 | 1.8 | 1.3 | 0.6 |
| 534.5 | A | 0.5 | 0.6 | 0.0 | 0.3 | 0.1 | 0.4 |
| 536.5 | A | 0.4 | 0.0 | 0.6 | 0.7 | 0.0 | 0.8 |
| 539.1 | A | 1.7 | 0.5 | 0.0 | 1.0 | 1.2 | 0.1 |
| 542.8 | A | 0.0 | 0.3 | 0.0 | 0.0 | 0.5 | 0.1 |
| 543.4 | A | 0.4 | 7.8 | 3.2 | 1.4 | 0.2 | 0.1 |
| 544.1 | A | 0.1 | 0.0 | 0.9 | 1.0 | 1.8 | 1.2 |
| 547.2 | A | 6.8 | 5.3 | 4.9 | 0.3 | 0.0 | 0.2 |
| 549.8 | A | 7.0 | 13.1 | 10.9 | 0.2 | 0.1 | 0.0 |
| 550.2 | A | 0.6 | 0.0 | 0.0 | 0.4 | 1.3 | 0.0 |
| 551.8 | A | 1.3 | 4.3 | 4.1 | 0.6 | 0.9 | 0.0 |
| 556.6 | A | 0.7 | 0.6 | 0.4 | 0.4 | 0.0 | 0.3 |
| 557.7 | A | 0.2 | 0.1 | 1.1 | 0.2 | 0.1 | 0.3 |
| 560.9 | A | 0.1 | 0.3 | 0.6 | 0.2 | 0.1 | 0.0 |
| 567.6 | A | 0.0 | 0.0 | 0.2 | 0.1 | 0.1 | 0.0 |
| 568.3 | A | 0.2 | 0.8 | 0.2 | 0.1 | 0.3 | 0.0 |
| 572.4 | A | 0.3 | 1.6 | 2.4 | 0.1 | 0.7 | 0.1 |
| 574.5 | A | 1.8 | 0.5 | 0.2 | 0.2 | 0.1 | 0.1 |
| 578.3 | A | 11.4 | 12.8 | 13.8 | 0.8 | 0.1 | 0.0 |
| 578.9 | A | 1.5 | 0.3 | 5.3 | 0.1 | 0.0 | 0.1 |
| 583.0 | A | 0.1 | 0.6 | 0.0 | 0.1 | 0.1 | 0.3 |
| 586.0 | A | 7.3 | 3.7 | 3.3 | 0.2 | 0.1 | 0.4 |
| 591.2 | A | 1.5 | 1.2 | 2.3 | 0.0 | 0.1 | 0.0 |
| 603.6 | A | 0.2 | 0.2 | 0.1 | 0.0 | 0.2 | 0.0 |
| 606.2 | A | 4.9 | 3.8 | 1.2 | 0.0 | 0.1 | 0.0 |
| 638.3 | A | 2.8 | 1.4 | 0.4 | 2.6 | 2.0 | 0.0 |
| 643.4 | A | 36.0 | 57.2 | 19.9 | 0.2 | 1.8 | 0.0 |
| 644.7 | A | 0.9 | 4.8 | 2.6 | 1.3 | 0.5 | 0.2 |
| 645.5 | A | 59.3 | 70.5 | 40.8 | 0.2 | 2.8 | 1.0 |
| 646.2 | A | 0.0 | 0.1 | 0.1 | 2.1 | 0.0 | 2.5 |
| 647.4 | A | 25.8 | 29.5 | 20.0 | 0.1 | 2.9 | 0.1 |
| 647.9 | A | 16.2 | 17.7 | 17.5 | 0.0 | 0.5 | 0.0 |
| 650.5 | A | 0.2 | 2.6 | 0.1 | 0.6 | 0.1 | 0.5 |
| 651.1 | A | 0.5 | 1.9 | 0.2 | 2.4 | 2.9 | 0.3 |
| 653.1 | A | 23.9 | 8.7 | 7.1 | 3.4 | 1.3 | 0.2 |
| 655.8 | A | 19.8 | 5.8 | 8.5 | 0.9 | 2.0 | 0.0 |
| 657.4 | A | 2.7 | 2.0 | 6.8 | 0.1 | 0.9 | 0.4 |
| 658.5 | A | 0.0 | 0.7 | 3.3 | 0.5 | 0.0 | 0.0 |
| 660.0 | A | 3.8 | 0.1 | 0.0 | 1.0 | 0.0 | 3.4 |
| 660.7 | A | 24.4 | 7.7 | 15.3 | 0.4 | 0.9 | 0.0 |
| 661.7 | A | 31.1 | 43.8 | 31.7 | 0.9 | 1.0 | 0.2 |
| 663.6 | A | 24.3 | 30.5 | 19.6 | 0.7 | 0.4 | 0.7 |
| 665.0 | A | 13.6 | 9.0 | 5.9 | 0.0 | 1.0 | 0.2 |
| 665.3 | A | 48.3 | 16.5 | 26.2 | 0.3 | 0.6 | 0.1 |
| 667.2 | A | 1.4 | 0.2 | 0.0 | 1.2 | 0.7 | 2.3 |
| 668.5 | A | 0.4 | 2.1 | 0.5 | 0.4 | 0.7 | 0.0 |
| 670.4 | A | 0.1 | 0.2 | 0.5 | 0.0 | 2.6 | 0.5 |
| 670.6 | A | 0.1 | 1.1 | 0.5 | 0.5 | 2.3 | 0.3 |
| 675.0 | A | 56.8 | 81.3 | 43.6 | 0.2 | 1.3 | 0.0 |
| 679.5 | A | 1.2 | 0.5 | 3.0 | 0.6 | 0.1 | 0.4 |
| 690.9 | A | 10.2 | 0.6 | 1.9 | 0.0 | 0.0 | 0.0 |
| 702.1 | A | 0.1 | 0.0 | 0.0 | 0.2 | 0.9 | 0.4 |
| 708.5 | A | 1.1 | 1.4 | 1.2 | 0.0 | 0.0 | 1.3 |
| 711.6 | A | 41.6 | 50.1 | 11.2 | 0.1 | 0.0 | 0.4 |

The polar modes' values are for transverse waves, and a geometry that makes a longitudinal or an oblique wave would shift them.

The Raman tensors are static ones, which hold for a laser well below the crystal's electronic transitions. On its k-mesh, r²SCAN+rVV10 gives a gap of 2.32 eV and a smallest direct gap of 2.50 eV. The r²SCAN run for the field gives a gap of 2.35 eV on its own mesh. The laser's 2.33 eV lies within the range of these gaps, so the light may be absorbed, and the scattering may be resonant or nearly so.

These gaps are only a guide to where absorption starts, since semilocal functionals tend to make gaps too small, a k-mesh can miss the band edges, and excitons are left out. The modes' frequencies and symmetries don't depend on the laser, but the strengths are those of scattering far from resonance, and a spectrum measured with this laser may have different ones.

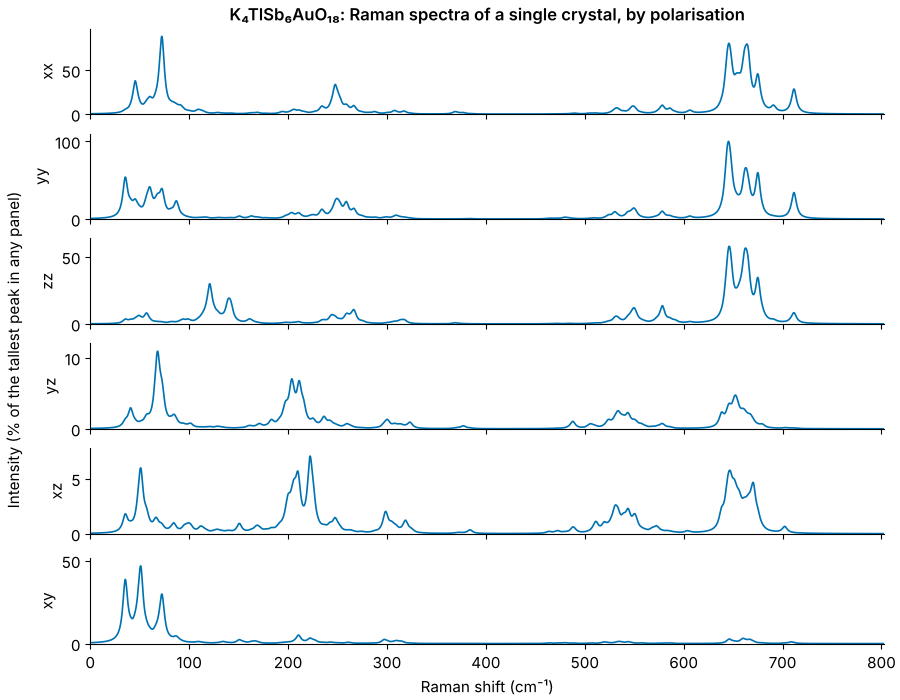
The Raman spectra of a single crystal of ordering F1-3 (P1) at 532 nm and 300 K, with resonance left out. Each panel's two letters are the Cartesian axes along which the incoming and the scattered light are polarised, and each has its own scale. Lines are drawn 6 cm⁻¹ wide.
